# The vibrations under pressure: RbYbAu3, polymorph S2

The nominal charges in RbYbAu3 are Rb +1, Yb +2 and Au -1.

The state of this polymorph that was run is S9.

The modes are from r²SCAN+rVV10, in our DFT code. The log of the vibrations tells of the occupations.

Pressure shortens bonds and usually raises their frequencies, and a mode that falls instead may point to a coming distortion. The elastic constants and the atoms' shifts under strain, from strained cells, gave the cell and the atoms for a small pressure of each sign. Each of those cells then had its force constants calculated as the relaxed one had, by displacements of 0.015 Å in r²SCAN+rVV10, in our DFT code.

The relaxed cell was strained in each of the six ways, in both senses, with the atoms held at their fractional places. The stress in GPa, positive in tension, and the forces in eV/Å are from r²SCAN+rVV10 on a mesh of 10×10×3 k-points. Shears are engineering strains, and tensors are listed as xx, yy, zz, yz, xz and xy. Our DFT code returned:

```
strain xx +1%
stress 1.0929 0.5466 0.2009 0.0013 -0.0094 0.0000
Rb1 0.00091 -0.00020 0.03248
Rb2 -0.00091 0.00020 -0.03248
Yb1 0.00090 0.00000 0.01625
Yb2 -0.00090 0.00000 -0.01625
Au1 0.00038 0.08246 0.00171
Au2 -0.00038 -0.08246 -0.00171
Au3 -0.00087 -0.06812 -0.01173
Au4 -0.00048 0.06830 -0.00980
Au5 0.00048 -0.06830 0.00980
Au6 0.00087 0.06812 0.01173

strain xx -1%
stress -1.1713 -0.5441 -0.3684 -0.0067 0.0090 -0.0001
Rb1 -0.00086 -0.00002 -0.01508
Rb2 0.00086 0.00002 0.01508
Yb1 -0.00124 0.00072 -0.03517
Yb2 0.00124 -0.00072 0.03517
Au1 0.00050 -0.09333 -0.00141
Au2 -0.00050 0.09333 0.00141
Au3 0.00102 0.07910 0.04800
Au4 0.00156 -0.08088 0.04446
Au5 -0.00156 0.08088 -0.04446
Au6 -0.00102 -0.07910 -0.04800

strain yy +1%
stress 0.5380 1.1002 0.2019 0.0078 -0.0049 0.0001
Rb1 0.00046 -0.00138 0.03265
Rb2 -0.00046 0.00138 -0.03265
Yb1 0.00031 -0.00083 0.01634
Yb2 -0.00031 0.00083 -0.01634
Au1 0.00049 -0.08078 -0.00120
Au2 -0.00049 0.08078 0.00120
Au3 -0.00050 0.06888 -0.00932
Au4 0.00006 -0.06758 -0.01217
Au5 -0.00006 0.06758 0.01217
Au6 0.00050 -0.06888 0.00932

strain yy -1%
stress -0.5520 -1.1638 -0.3683 -0.0139 0.0040 -0.0002
Rb1 -0.00034 0.00122 -0.01511
Rb2 0.00034 -0.00122 0.01511
Yb1 -0.00057 0.00166 -0.03523
Yb2 0.00057 -0.00166 0.03523
Au1 0.00037 0.09510 0.00201
Au2 -0.00037 -0.09510 -0.00201
Au3 0.00057 -0.08174 0.04496
Au4 0.00091 0.07865 0.04743
Au5 -0.00091 -0.07865 -0.04743
Au6 -0.00057 0.08174 -0.04496

strain zz +1%
stress 0.2832 0.3020 0.4131 -0.0009 -0.0019 -0.0001
Rb1 0.00038 -0.00051 0.05480
Rb2 -0.00038 0.00051 -0.05480
Yb1 -0.00118 0.00149 -0.03488
Yb2 0.00118 -0.00149 0.03488
Au1 0.00038 -0.00049 0.00032
Au2 -0.00038 0.00049 -0.00032
Au3 0.00025 0.00052 -0.00144
Au4 0.00061 -0.00168 -0.00208
Au5 -0.00061 0.00168 0.00208
Au6 -0.00025 -0.00052 0.00144

strain zz -1%
stress -0.2845 -0.2664 -0.5938 -0.0038 0.0009 -0.0001
Rb1 -0.00022 0.00025 -0.03868
Rb2 0.00022 -0.00025 0.03868
Yb1 0.00100 -0.00084 0.01963
Yb2 -0.00100 0.00084 -0.01963
Au1 0.00049 -0.00013 0.00006
Au2 -0.00049 0.00013 -0.00006
Au3 -0.00017 0.00089 0.03886
Au4 0.00038 -0.00133 0.03836
Au5 -0.00038 0.00133 -0.03836
Au6 0.00017 -0.00089 -0.03886

strain yz +2%
stress 0.0061 0.0282 -0.0792 0.3010 -0.0005 -0.0049
Rb1 0.00004 0.02889 0.00721
Rb2 -0.00004 -0.02889 -0.00721
Yb1 -0.00004 0.03746 -0.00603
Yb2 0.00004 -0.03746 0.00603
Au1 -0.00251 -0.00629 -0.00009
Au2 0.00251 0.00629 0.00009
Au3 0.00245 -0.02366 0.01659
Au4 -0.00206 -0.03637 0.01557
Au5 0.00206 0.03637 -0.01557
Au6 -0.00245 0.02366 -0.01659

strain yz -2%
stress -0.0098 -0.0151 -0.0847 -0.3068 -0.0003 0.0047
Rb1 0.00008 -0.02900 0.00791
Rb2 -0.00008 0.02900 -0.00791
Yb1 -0.00015 -0.03691 -0.01139
Yb2 0.00015 0.03691 0.01139
Au1 0.00340 0.00022 0.00017
Au2 -0.00340 -0.00022 -0.00017
Au3 -0.00248 0.03036 0.01817
Au4 0.00297 0.02853 0.01731
Au5 -0.00297 -0.02853 -0.01731
Au6 0.00248 -0.03036 -0.01817

strain xz +2%
stress -0.0309 0.0073 -0.0842 -0.0027 0.3038 0.0038
Rb1 0.02904 -0.00016 0.00795
Rb2 -0.02904 0.00016 -0.00795
Yb1 0.03717 0.00037 -0.01111
Yb2 -0.03717 -0.00037 0.01111
Au1 0.00359 -0.00056 0.00028
Au2 -0.00359 0.00056 -0.00028
Au3 -0.03268 0.00070 0.01792
Au4 -0.02656 -0.00145 0.01748
Au5 0.02656 0.00145 -0.01748
Au6 0.03268 -0.00070 -0.01792

strain xz -2%
stress 0.0060 0.0252 -0.0785 -0.0025 -0.3040 -0.0039
Rb1 -0.02895 -0.00012 0.00735
Rb2 0.02895 0.00012 -0.00735
Yb1 -0.03725 0.00027 -0.00626
Yb2 0.03725 -0.00027 0.00626
Au1 -0.00268 0.00535 0.00049
Au2 0.00268 -0.00535 -0.00049
Au3 0.03250 -0.00422 0.01615
Au4 0.02736 0.00357 0.01609
Au5 -0.02736 -0.00357 -0.01609
Au6 -0.03250 0.00422 -0.01615

strain xy +2%
stress -0.0459 0.0161 -0.0824 -0.0072 0.0039 0.5867
Rb1 0.00014 0.00039 0.00868
Rb2 -0.00014 -0.00039 -0.00868
Yb1 -0.00057 0.00103 -0.00941
Yb2 0.00057 -0.00103 0.00941
Au1 0.17599 -0.00497 -0.00299
Au2 -0.17599 0.00497 0.00299
Au3 -0.14745 0.00477 0.02089
Au4 0.14896 -0.00664 0.01490
Au5 -0.14896 0.00664 -0.01490
Au6 0.14745 -0.00477 -0.02089

strain xy -2%
stress -0.0462 0.0155 -0.0824 0.0024 -0.0038 -0.5869
Rb1 -0.00006 -0.00058 0.00872
Rb2 0.00006 0.00058 -0.00872
Yb1 0.00027 -0.00024 -0.00952
Yb2 -0.00027 0.00024 0.00952
Au1 -0.17514 -0.00522 0.00294
Au2 0.17514 0.00522 -0.00294
Au3 0.14759 0.00600 0.01595
Au4 -0.14795 -0.00587 0.01995
Au5 0.14795 0.00587 -0.01995
Au6 -0.14759 -0.00600 -0.01595
```

## The squeezed cell

Its vectors, as rows in Å, are:

```
 4.7133   0.0018  -0.0800
 2.3563   4.0838   0.0351
 0.2854   2.4708  15.6966
```

It returned this stress in GPa, positive in tension:

```
-0.1239  -0.0001   0.0009
-0.0001  -0.1254  -0.0006
 0.0009  -0.0006  -0.1204
```

So its pressure is +0.1217 GPa from the relaxed cell's 0.0015, at a volume -1.20% from it. The largest force left on an atom is 4.3 meV/Å. Its displaced cells returned these forces in eV/Å, with the shifts in Å:

```
at rest
Rb1 -0.00005 0.00005 0.00303
Rb2 0.00005 -0.00005 -0.00303
Yb1 -0.00003 -0.00012 -0.00425
Yb2 0.00003 0.00012 0.00425
Au1 0.00042 0.00034 0.00015
Au2 -0.00042 -0.00034 -0.00015
Au3 -0.00028 -0.00052 -0.00056
Au4 0.00016 0.00077 -0.00070
Au5 -0.00016 -0.00077 0.00070
Au6 0.00028 0.00052 0.00056

Rb1 moved by 0.01500 0.00001 -0.00025
Rb1 -0.00995 0.00005 0.00303
Rb2 0.00018 -0.00005 -0.00304
Yb1 0.00009 -0.00012 -0.00425
Yb2 -0.00065 0.00012 0.00425
Au1 0.00039 0.00034 0.00016
Au2 -0.00047 -0.00034 -0.00014
Au3 -0.00026 -0.00052 -0.00055
Au4 0.00016 0.00077 -0.00069
Au5 0.00503 -0.00084 0.00069
Au6 0.00548 0.00059 0.00055

Rb1 moved by -0.01500 -0.00001 0.00025
Rb1 0.00985 0.00006 0.00268
Rb2 -0.00008 -0.00005 -0.00302
Yb1 -0.00015 -0.00012 -0.00425
Yb2 0.00071 0.00012 0.00422
Au1 0.00045 0.00034 0.00015
Au2 -0.00037 -0.00034 -0.00014
Au3 -0.00030 -0.00052 -0.00055
Au4 0.00017 0.00077 -0.00069
Au5 -0.00536 -0.00084 0.00087
Au6 -0.00492 0.00059 0.00073

Rb1 moved by 0.00750 0.01299 0.00011
Rb1 -0.00500 -0.00850 0.00279
Rb2 0.00012 0.00005 -0.00305
Yb1 0.00003 -0.00002 -0.00425
Yb2 -0.00031 -0.00047 0.00423
Au1 0.00041 0.00031 0.00016
Au2 -0.00045 -0.00037 -0.00017
Au3 -0.00027 -0.00051 -0.00053
Au4 0.00016 0.00077 -0.00070
Au5 0.00238 0.00375 0.00082
Au6 0.00294 0.00500 0.00067

Rb1 moved by -0.00750 -0.01299 -0.00011
Rb1 0.00490 0.00862 0.00291
Rb2 -0.00002 -0.00016 -0.00303
Yb1 -0.00009 -0.00022 -0.00425
Yb2 0.00037 0.00071 0.00424
Au1 0.00043 0.00038 0.00013
Au2 -0.00039 -0.00032 -0.00013
Au3 -0.00029 -0.00053 -0.00056
Au4 0.00017 0.00077 -0.00068
Au5 -0.00282 -0.00522 0.00075
Au6 -0.00226 -0.00403 0.00060

Rb1 moved by 0.00027 0.00233 0.01482
Rb1 -0.00056 -0.00116 -0.02667
Rb2 0.00007 -0.00006 -0.00179
Yb1 -0.00004 -0.00010 -0.00458
Yb2 0.00020 -0.00018 0.01436
Au1 0.00042 0.00033 0.00023
Au2 -0.00042 -0.00034 -0.00006
Au3 -0.00028 -0.00055 -0.00038
Au4 0.00017 0.00081 -0.00048
Au5 -0.00001 -0.00005 0.00973
Au6 0.00044 0.00132 0.00964

Rb1 moved by -0.00027 -0.00233 -0.01482
Rb1 0.00045 0.00116 0.03203
Rb2 0.00003 -0.00004 -0.00434
Yb1 -0.00002 -0.00014 -0.00393
Yb2 -0.00014 0.00041 -0.00564
Au1 0.00042 0.00036 0.00009
Au2 -0.00042 -0.00034 -0.00022
Au3 -0.00028 -0.00049 -0.00070
Au4 0.00016 0.00073 -0.00088
Au5 -0.00032 -0.00143 -0.00809
Au6 0.00012 -0.00022 -0.00829

Yb1 moved by 0.01500 0.00001 -0.00025
Rb1 0.00007 0.00005 0.00303
Rb2 -0.00063 -0.00005 -0.00304
Yb1 -0.06241 -0.00015 -0.00348
Yb2 -0.00205 0.00012 0.00435
Au1 0.01127 0.00055 -0.00029
Au2 0.01037 -0.00053 -0.00058
Au3 0.02129 -0.00089 -0.00054
Au4 0.02177 0.00114 -0.00066
Au5 -0.00006 -0.00077 0.00068
Au6 0.00037 0.00052 0.00054

Yb1 moved by -0.01500 -0.00001 0.00025
Rb1 -0.00017 0.00005 0.00303
Rb2 0.00073 -0.00005 -0.00307
Yb1 0.06234 -0.00009 -0.00561
Yb2 0.00211 0.00012 0.00427
Au1 -0.01044 0.00054 0.00008
Au2 -0.01122 -0.00054 -0.00022
Au3 -0.02184 -0.00091 0.00021
Au4 -0.02143 0.00113 0.00008
Au5 -0.00027 -0.00077 0.00068
Au6 0.00019 0.00052 0.00053

Yb1 moved by 0.00750 0.01299 0.00011
Rb1 0.00001 0.00015 0.00302
Rb2 -0.00029 -0.00064 -0.00305
Yb1 -0.03122 -0.05400 -0.00499
Yb2 -0.00101 -0.00169 0.00429
Au1 0.00602 0.00961 -0.00002
Au2 0.00480 0.00911 -0.00033
Au3 0.01019 0.01827 0.00000
Au4 0.01129 0.01926 -0.00015
Au5 -0.00011 -0.00069 0.00069
Au6 0.00033 0.00061 0.00053

Yb1 moved by -0.00750 -0.01299 -0.00011
Rb1 -0.00011 -0.00005 0.00303
Rb2 0.00039 0.00054 -0.00304
Yb1 0.03114 0.05377 -0.00410
Yb2 0.00107 0.00193 0.00433
Au1 -0.00484 -0.00911 -0.00019
Au2 -0.00599 -0.00959 -0.00045
Au3 -0.01138 -0.01896 -0.00031
Au4 -0.01030 -0.01811 -0.00048
Au5 -0.00022 -0.00085 0.00068
Au6 0.00024 0.00043 0.00055

Yb1 moved by 0.00027 0.00233 0.01482
Rb1 -0.00005 0.00008 0.00272
Rb2 0.00022 -0.00036 0.00705
Yb1 -0.00144 -0.00956 -0.08350
Yb2 0.00040 -0.00063 0.02599
Au1 0.00061 0.00191 0.01064
Au2 -0.00023 0.00127 0.01032
Au3 -0.00003 0.00311 0.01291
Au4 0.00042 0.00439 0.01277
Au5 -0.00017 -0.00074 0.00063
Au6 0.00028 0.00052 0.00047

Yb1 moved by -0.00027 -0.00233 -0.01482
Rb1 -0.00004 0.00002 0.00337
Rb2 -0.00012 0.00024 -0.01294
Yb1 0.00139 0.00911 0.07540
Yb2 -0.00035 0.00092 -0.01797
Au1 0.00023 -0.00141 -0.01059
Au2 -0.00062 -0.00212 -0.01086
Au3 -0.00053 -0.00386 -0.01378
Au4 -0.00008 -0.00261 -0.01393
Au5 -0.00016 -0.00081 0.00072
Au6 0.00028 0.00052 0.00059

Au1 moved by 0.01500 0.00001 -0.00025
Rb1 -0.00008 0.00005 0.00303
Rb2 0.00000 -0.00005 -0.00304
Yb1 0.01083 -0.00030 -0.00412
Yb2 0.01082 -0.00005 0.00374
Au1 -0.11217 -0.00192 0.00201
Au2 0.08772 0.00227 -0.00161
Au3 0.00195 -0.00051 -0.00056
Au4 -0.00062 0.00076 -0.00066
Au5 0.00206 -0.00076 0.00063
Au6 -0.00051 0.00051 0.00054

Au1 moved by -0.01500 -0.00001 0.00025
Rb1 -0.00002 0.00005 0.00304
Rb2 0.00010 -0.00005 -0.00303
Yb1 -0.01088 -0.00032 -0.00374
Yb2 -0.01077 -0.00006 0.00411
Au1 0.11302 -0.00187 -0.00180
Au2 -0.08857 0.00225 0.00140
Au3 -0.00251 -0.00051 -0.00050
Au4 0.00095 0.00076 -0.00069
Au5 -0.00239 -0.00076 0.00071
Au6 0.00107 0.00051 0.00052

Au1 moved by 0.00750 0.01299 0.00011
Rb1 -0.00006 0.00001 0.00302
Rb2 0.00002 -0.00008 -0.00303
Yb1 0.00525 0.00933 -0.00386
Yb2 0.00526 0.00957 0.00403
Au1 -0.05777 -0.09607 -0.00054
Au2 0.04587 0.07475 0.00035
Au3 0.00084 0.00139 -0.00046
Au4 -0.00024 0.00010 -0.00074
Au5 0.00096 0.00114 0.00075
Au6 -0.00012 -0.00014 0.00048

Au1 moved by -0.00750 -0.01299 -0.00011
Rb1 -0.00003 0.00009 0.00304
Rb2 0.00007 -0.00002 -0.00303
Yb1 -0.00561 -0.00940 -0.00398
Yb2 -0.00553 -0.00913 0.00383
Au1 0.05474 0.09899 0.00095
Au2 -0.04220 -0.07804 -0.00078
Au3 -0.00138 -0.00244 -0.00060
Au4 0.00055 0.00145 -0.00061
Au5 -0.00127 -0.00269 0.00060
Au6 0.00066 0.00119 0.00059

Au1 moved by 0.00027 0.00233 0.01482
Rb1 -0.00005 0.00006 0.00310
Rb2 0.00005 -0.00008 -0.00294
Yb1 0.00016 0.00166 0.00650
Yb2 0.00022 0.00171 0.01470
Au1 -0.00019 -0.01850 -0.02815
Au2 -0.00055 0.01503 -0.01384
Au3 -0.00015 -0.00021 0.00705
Au4 0.00022 0.00052 0.00238
Au5 -0.00003 -0.00048 0.00820
Au6 0.00032 0.00029 0.00300

Au1 moved by -0.00027 -0.00233 -0.01482
Rb1 -0.00005 0.00004 0.00296
Rb2 0.00005 -0.00002 -0.00312
Yb1 -0.00022 -0.00174 -0.01471
Yb2 -0.00017 -0.00161 -0.00648
Au1 0.00103 0.01933 0.02844
Au2 -0.00029 -0.01588 0.01354
Au3 -0.00041 -0.00082 -0.00809
Au4 0.00012 0.00099 -0.00319
Au5 -0.00030 -0.00107 -0.00688
Au6 0.00023 0.00079 -0.00246

Au3 moved by 0.01500 0.00001 -0.00025
Rb1 -0.00003 0.00005 0.00303
Rb2 0.00525 0.00001 -0.00301
Yb1 0.02153 0.00027 -0.00505
Yb2 0.00012 0.00012 0.00426
Au1 0.00265 0.00034 0.00009
Au2 -0.00121 -0.00034 -0.00014
Au3 -0.10843 0.00152 0.00162
Au4 0.08028 -0.00174 -0.00204
Au5 -0.00058 -0.00077 0.00069
Au6 0.00041 0.00052 0.00054

Au3 moved by -0.01500 -0.00001 0.00025
Rb1 -0.00006 0.00005 0.00303
Rb2 -0.00515 0.00001 -0.00283
Yb1 -0.02160 0.00025 -0.00431
Yb2 -0.00006 0.00012 0.00426
Au1 -0.00181 0.00034 0.00017
Au2 0.00037 -0.00034 -0.00016
Au3 0.10788 0.00159 -0.00207
Au4 -0.07995 -0.00177 0.00067
Au5 0.00025 -0.00077 0.00068
Au6 0.00015 0.00052 0.00055

Au3 moved by 0.00750 0.01299 0.00011
Rb1 -0.00004 0.00006 0.00300
Rb2 0.00271 0.00443 -0.00285
Yb1 0.01107 0.01832 -0.00454
Yb2 0.00007 0.00021 0.00425
Au1 0.00153 0.00226 0.00021
Au2 -0.00081 -0.00101 -0.00021
Au3 -0.05252 -0.09524 -0.00106
Au4 0.03801 0.07145 -0.00002
Au5 -0.00037 -0.00111 0.00072
Au6 0.00035 0.00062 0.00051

Au3 moved by -0.00750 -0.01299 -0.00011
Rb1 -0.00005 0.00004 0.00306
Rb2 -0.00249 -0.00460 -0.00300
Yb1 -0.01050 -0.01892 -0.00485
Yb2 -0.00002 0.00003 0.00427
Au1 -0.00070 -0.00157 0.00005
Au2 -0.00002 0.00032 -0.00009
Au3 0.05557 0.09211 0.00044
Au4 -0.04205 -0.06739 -0.00115
Au5 0.00004 -0.00043 0.00065
Au6 0.00021 0.00042 0.00059

Au3 moved by 0.00027 0.00233 0.01482
Rb1 -0.00004 0.00007 0.00319
Rb2 0.00021 0.00071 0.00604
Yb1 0.00022 0.00323 0.00901
Yb2 0.00003 0.00013 0.00421
Au1 0.00055 0.00065 0.00768
Au2 -0.00038 -0.00057 0.00230
Au3 -0.00079 -0.01877 -0.02368
Au4 0.00011 0.01486 -0.00940
Au5 -0.00019 -0.00078 -0.00084
Au6 0.00030 0.00048 0.00146

Au3 moved by -0.00027 -0.00233 -0.01482
Rb1 -0.00005 0.00004 0.00288
Rb2 -0.00011 -0.00076 -0.01189
Yb1 -0.00028 -0.00373 -0.01767
Yb2 0.00003 0.00011 0.00431
Au1 0.00029 0.00004 -0.00745
Au2 -0.00047 -0.00009 -0.00315
Au3 0.00024 0.01779 0.02295
Au4 0.00022 -0.01319 0.00815
Au5 -0.00014 -0.00076 0.00225
Au6 0.00026 0.00056 -0.00038

Au4 moved by 0.01500 0.00001 -0.00025
Rb1 -0.00005 0.00005 0.00304
Rb2 0.00525 -0.00012 -0.00301
Yb1 0.02156 -0.00048 -0.00506
Yb2 0.00014 0.00012 0.00425
Au1 -0.00036 0.00034 0.00016
Au2 0.00180 -0.00034 -0.00020
Au3 0.07983 0.00202 -0.00180
Au4 -0.10800 -0.00134 0.00140
Au5 -0.00003 -0.00077 0.00068
Au6 -0.00013 0.00052 0.00055

Au4 moved by -0.01500 -0.00001 0.00025
Rb1 -0.00004 0.00005 0.00305
Rb2 -0.00515 -0.00012 -0.00284
Yb1 -0.02164 -0.00049 -0.00433
Yb2 -0.00008 0.00012 0.00426
Au1 0.00121 0.00033 0.00014
Au2 -0.00264 -0.00034 -0.00012
Au3 -0.08039 0.00198 0.00092
Au4 0.10834 -0.00129 -0.00227
Au5 -0.00030 -0.00077 0.00068
Au6 0.00069 0.00052 0.00052

Au4 moved by 0.00750 0.01299 0.00011
Rb1 -0.00005 0.00005 0.00307
Rb2 0.00259 0.00447 -0.00293
Yb1 0.01043 0.01876 -0.00452
Yb2 0.00008 0.00020 0.00428
Au1 0.00002 -0.00032 0.00010
Au2 0.00070 0.00157 -0.00010
Au3 0.04194 0.06764 0.00000
Au4 -0.05569 -0.09188 -0.00114
Au5 -0.00010 -0.00066 0.00067
Au6 0.00007 0.00019 0.00056

Au4 moved by -0.00750 -0.01299 -0.00011
Rb1 -0.00004 0.00005 0.00300
Rb2 -0.00261 -0.00451 -0.00292
Yb1 -0.01116 -0.01861 -0.00484
Yb2 -0.00002 0.00004 0.00424
Au1 0.00081 0.00102 0.00020
Au2 -0.00153 -0.00226 -0.00021
Au3 -0.03813 -0.07121 -0.00111
Au4 0.05242 0.09549 0.00042
Au5 -0.00023 -0.00088 0.00071
Au6 0.00048 0.00086 0.00052

Au4 moved by 0.00027 0.00233 0.01482
Rb1 -0.00004 0.00003 0.00324
Rb2 0.00020 0.00071 0.00598
Yb1 0.00022 0.00328 0.00901
Yb2 0.00003 0.00014 0.00422
Au1 0.00046 0.00010 0.00265
Au2 -0.00029 -0.00004 0.00736
Au3 -0.00033 0.01343 -0.00927
Au4 -0.00035 -0.01739 -0.02386
Au5 -0.00015 -0.00079 0.00164
Au6 0.00025 0.00053 -0.00098

Au4 moved by -0.00027 -0.00233 -0.01482
Rb1 -0.00005 0.00007 0.00282
Rb2 -0.00011 -0.00076 -0.01182
Yb1 -0.00028 -0.00373 -0.01767
Yb2 0.00003 0.00010 0.00430
Au1 0.00037 0.00061 -0.00293
Au2 -0.00055 -0.00066 -0.00772
Au3 -0.00022 -0.01464 0.00829
Au4 0.00069 0.01924 0.02286
Au5 -0.00018 -0.00075 -0.00026
Au6 0.00031 0.00052 0.00211
```

## The stretched cell

Its vectors, as rows in Å, are:

```
 4.7191   0.0018  -0.0795
 2.3592   4.0886   0.0353
 0.2930   2.4675  16.0382
```

It returned this stress in GPa, positive in tension:

```
 0.1133  -0.0001   0.0008
-0.0001   0.1116  -0.0010
 0.0008  -0.0010   0.1195
```

So its pressure is -0.1163 GPa from the relaxed cell's 0.0015, at a volume +1.20% from it. The largest force left on an atom is 5.5 meV/Å. Its displaced cells returned these forces in eV/Å, with the shifts in Å:

```
at rest
Rb1 -0.00006 0.00004 0.00109
Rb2 0.00006 -0.00004 -0.00109
Yb1 0.00012 -0.00008 0.00548
Yb2 -0.00012 0.00008 -0.00548
Au1 0.00044 0.00055 0.00011
Au2 -0.00044 -0.00055 -0.00011
Au3 -0.00025 0.00023 0.00164
Au4 0.00020 -0.00030 0.00139
Au5 -0.00020 0.00030 -0.00139
Au6 0.00025 -0.00023 -0.00164

Rb1 moved by 0.01500 0.00001 -0.00025
Rb1 -0.00955 0.00004 0.00106
Rb2 0.00015 -0.00004 -0.00108
Yb1 0.00024 -0.00008 0.00548
Yb2 -0.00080 0.00008 -0.00548
Au1 0.00041 0.00055 0.00011
Au2 -0.00048 -0.00055 -0.00011
Au3 -0.00023 0.00023 0.00164
Au4 0.00020 -0.00030 0.00139
Au5 0.00481 0.00024 -0.00139
Au6 0.00526 -0.00016 -0.00164

Rb1 moved by -0.01500 -0.00001 0.00025
Rb1 0.00942 0.00005 0.00073
Rb2 -0.00003 -0.00004 -0.00107
Yb1 0.00001 -0.00008 0.00549
Yb2 0.00056 0.00009 -0.00551
Au1 0.00047 0.00055 0.00010
Au2 -0.00039 -0.00055 -0.00011
Au3 -0.00026 0.00023 0.00164
Au4 0.00020 -0.00030 0.00139
Au5 -0.00521 0.00023 -0.00121
Au6 -0.00477 -0.00017 -0.00147

Rb1 moved by 0.00750 0.01299 0.00011
Rb1 -0.00481 -0.00816 0.00084
Rb2 0.00011 0.00003 -0.00109
Yb1 0.00018 0.00001 0.00548
Yb2 -0.00046 -0.00050 -0.00550
Au1 0.00042 0.00051 0.00012
Au2 -0.00046 -0.00058 -0.00014
Au3 -0.00024 0.00024 0.00166
Au4 0.00020 -0.00030 0.00138
Au5 0.00225 0.00466 -0.00125
Au6 0.00281 0.00408 -0.00152

Rb1 moved by -0.00750 -0.01299 -0.00011
Rb1 0.00468 0.00825 0.00095
Rb2 0.00001 -0.00011 -0.00107
Yb1 0.00007 -0.00018 0.00548
Yb2 0.00022 0.00067 -0.00549
Au1 0.00045 0.00058 0.00008
Au2 -0.00041 -0.00052 -0.00009
Au3 -0.00025 0.00022 0.00163
Au4 0.00020 -0.00031 0.00140
Au5 -0.00276 -0.00400 -0.00134
Au6 -0.00220 -0.00461 -0.00158

Rb1 moved by 0.00027 0.00228 0.01482
Rb1 -0.00054 -0.00110 -0.02712
Rb2 0.00006 -0.00004 -0.00071
Yb1 0.00012 -0.00006 0.00514
Yb2 0.00004 -0.00021 0.00448
Au1 0.00044 0.00053 0.00021
Au2 -0.00044 -0.00055 -0.00002
Au3 -0.00024 0.00019 0.00187
Au4 0.00020 -0.00025 0.00163
Au5 -0.00004 0.00097 0.00737
Au6 0.00040 0.00053 0.00715

Rb1 moved by -0.00027 -0.00228 -0.01482
Rb1 0.00041 0.00108 0.02854
Rb2 0.00006 -0.00004 -0.00146
Yb1 0.00013 -0.00010 0.00582
Yb2 -0.00029 0.00037 -0.01523
Au1 0.00044 0.00056 0.00002
Au2 -0.00044 -0.00054 -0.00019
Au3 -0.00025 0.00027 0.00142
Au4 0.00019 -0.00035 0.00116
Au5 -0.00035 -0.00031 -0.00989
Au6 0.00010 -0.00093 -0.01017

Yb1 moved by 0.01500 0.00001 -0.00025
Rb1 0.00005 0.00004 0.00108
Rb2 -0.00062 -0.00004 -0.00108
Yb1 -0.06148 -0.00011 0.00623
Yb2 -0.00219 0.00008 -0.00539
Au1 0.01111 0.00075 -0.00031
Au2 0.01021 -0.00073 -0.00053
Au3 0.02111 -0.00013 0.00166
Au4 0.02156 0.00007 0.00143
Au5 -0.00009 0.00030 -0.00141
Au6 0.00034 -0.00023 -0.00166

Yb1 moved by -0.01500 -0.00001 0.00025
Rb1 -0.00017 0.00004 0.00107
Rb2 0.00074 -0.00004 -0.00111
Yb1 0.06171 -0.00005 0.00414
Yb2 0.00195 0.00008 -0.00546
Au1 -0.01025 0.00074 0.00004
Au2 -0.01109 -0.00074 -0.00019
Au3 -0.02159 -0.00016 0.00239
Au4 -0.02116 0.00005 0.00214
Au5 -0.00030 0.00030 -0.00140
Au6 0.00015 -0.00023 -0.00165

Yb1 moved by 0.00750 0.01299 0.00011
Rb1 0.00000 0.00014 0.00106
Rb2 -0.00028 -0.00063 -0.00108
Yb1 -0.03068 -0.05333 0.00474
Yb2 -0.00116 -0.00172 -0.00544
Au1 0.00595 0.00967 -0.00004
Au2 0.00471 0.00878 -0.00030
Au3 0.01012 0.01886 0.00220
Au4 0.01120 0.01800 0.00192
Au5 -0.00015 0.00038 -0.00139
Au6 0.00029 -0.00014 -0.00167

Yb1 moved by -0.00750 -0.01299 -0.00011
Rb1 -0.00012 -0.00006 0.00107
Rb2 0.00040 0.00055 -0.00108
Yb1 0.03091 0.05317 0.00563
Yb2 0.00091 0.00189 -0.00541
Au1 -0.00474 -0.00876 -0.00023
Au2 -0.00593 -0.00967 -0.00039
Au3 -0.01123 -0.01804 0.00186
Au4 -0.01015 -0.01899 0.00161
Au5 -0.00025 0.00023 -0.00141
Au6 0.00020 -0.00032 -0.00164

Yb1 moved by 0.00027 0.00228 0.01482
Rb1 -0.00007 0.00007 0.00073
Rb2 0.00023 -0.00034 0.00887
Yb1 -0.00128 -0.00919 -0.07314
Yb2 0.00024 -0.00066 0.01631
Au1 0.00062 0.00206 0.01047
Au2 -0.00025 0.00101 0.01024
Au3 0.00001 0.00376 0.01494
Au4 0.00045 0.00319 0.01469
Au5 -0.00020 0.00034 -0.00143
Au6 0.00024 -0.00023 -0.00169

Yb1 moved by -0.00027 -0.00228 -0.01482
Rb1 -0.00005 0.00002 0.00143
Rb2 -0.00010 0.00025 -0.01084
Yb1 0.00153 0.00882 0.08451
Yb2 -0.00050 0.00087 -0.02775
Au1 0.00025 -0.00114 -0.01051
Au2 -0.00063 -0.00226 -0.01072
Au3 -0.00049 -0.00302 -0.01144
Au4 -0.00005 -0.00356 -0.01169
Au5 -0.00020 0.00026 -0.00138
Au6 0.00025 -0.00023 -0.00162

Au1 moved by 0.01500 0.00001 -0.00025
Rb1 -0.00009 0.00004 0.00107
Rb2 0.00002 -0.00004 -0.00108
Yb1 0.01081 -0.00026 0.00562
Yb2 0.01052 -0.00009 -0.00598
Au1 -0.11035 -0.00168 0.00193
Au2 0.08621 0.00203 -0.00153
Au3 0.00194 0.00024 0.00162
Au4 -0.00054 -0.00031 0.00142
Au5 0.00199 0.00031 -0.00144
Au6 -0.00050 -0.00024 -0.00164

Au1 moved by -0.01500 -0.00001 0.00025
Rb1 -0.00003 0.00004 0.00106
Rb2 0.00010 -0.00004 -0.00107
Yb1 -0.01055 -0.00028 0.00599
Yb2 -0.01078 -0.00009 -0.00563
Au1 0.11123 -0.00164 -0.00182
Au2 -0.08709 0.00201 0.00139
Au3 -0.00243 0.00024 0.00169
Au4 0.00094 -0.00031 0.00139
Au5 -0.00238 0.00031 -0.00137
Au6 0.00099 -0.00024 -0.00166

Au1 moved by 0.00750 0.01299 0.00011
Rb1 -0.00008 0.00001 0.00106
Rb2 0.00004 -0.00007 -0.00106
Yb1 0.00531 0.00922 0.00587
Yb2 0.00504 0.00940 -0.00571
Au1 -0.05683 -0.09436 -0.00061
Au2 0.04507 0.07330 0.00042
Au3 0.00086 0.00210 0.00171
Au4 -0.00018 -0.00092 0.00135
Au5 0.00090 0.00217 -0.00135
Au6 -0.00014 -0.00085 -0.00169

Au1 moved by -0.00750 -0.01299 -0.00011
Rb1 -0.00005 0.00007 0.00108
Rb2 0.00008 -0.00001 -0.00107
Yb1 -0.00537 -0.00922 0.00575
Yb2 -0.00561 -0.00904 -0.00590
Au1 0.05389 0.09765 0.00093
Au2 -0.04150 -0.07695 -0.00075
Au3 -0.00133 -0.00165 0.00161
Au4 0.00056 0.00033 0.00146
Au5 -0.00128 -0.00158 -0.00147
Au6 0.00061 0.00040 -0.00162

Au1 moved by 0.00027 0.00228 0.01482
Rb1 -0.00006 0.00006 0.00116
Rb2 0.00006 -0.00007 -0.00098
Yb1 0.00031 0.00164 0.01611
Yb2 0.00007 0.00161 0.00487
Au1 -0.00018 -0.01765 -0.02815
Au2 -0.00055 0.01431 -0.01357
Au3 -0.00011 0.00051 0.00923
Au4 0.00025 -0.00052 0.00443
Au5 -0.00007 0.00055 0.00610
Au6 0.00029 -0.00044 0.00080

Au1 moved by -0.00027 -0.00228 -0.01482
Rb1 -0.00006 0.00002 0.00098
Rb2 0.00006 -0.00001 -0.00116
Yb1 -0.00006 -0.00166 -0.00485
Yb2 -0.00032 -0.00157 -0.01612
Au1 0.00106 0.01888 0.02837
Au2 -0.00033 -0.01555 0.01335
Au3 -0.00037 -0.00004 -0.00587
Au4 0.00016 -0.00011 -0.00106
Au5 -0.00033 0.00003 -0.00896
Au6 0.00020 0.00001 -0.00467

Au3 moved by 0.01500 0.00001 -0.00025
Rb1 -0.00004 0.00004 0.00107
Rb2 0.00507 0.00002 -0.00105
Yb1 0.02146 0.00030 0.00470
Yb2 -0.00003 0.00008 -0.00548
Au1 0.00263 0.00054 0.00005
Au2 -0.00118 -0.00054 -0.00010
Au3 -0.10659 0.00225 0.00376
Au4 0.07892 -0.00277 0.00007
Au5 -0.00063 0.00030 -0.00139
Au6 0.00040 -0.00023 -0.00165

Au3 moved by -0.01500 -0.00001 0.00025
Rb1 -0.00007 0.00004 0.00106
Rb2 -0.00495 0.00002 -0.00088
Yb1 -0.02123 0.00028 0.00543
Yb2 -0.00021 0.00008 -0.00547
Au1 -0.00175 0.00054 0.00012
Au2 0.00030 -0.00054 -0.00013
Au3 0.10611 0.00231 0.00016
Au4 -0.07852 -0.00280 0.00272
Au5 0.00024 0.00030 -0.00140
Au6 0.00009 -0.00023 -0.00163

Au3 moved by 0.00750 0.01299 0.00011
Rb1 -0.00005 0.00005 0.00103
Rb2 0.00262 0.00427 -0.00090
Yb1 0.01111 0.01819 0.00521
Yb2 -0.00008 0.00017 -0.00549
Au1 0.00153 0.00243 0.00015
Au2 -0.00080 -0.00117 -0.00016
Au3 -0.05161 -0.09284 0.00113
Au4 0.03738 0.06908 0.00206
Au5 -0.00041 -0.00006 -0.00137
Au6 0.00032 -0.00011 -0.00167

Au3 moved by -0.00750 -0.01299 -0.00011
Rb1 -0.00007 0.00003 0.00111
Rb2 -0.00239 -0.00442 -0.00104
Yb1 -0.01024 -0.01871 0.00488
Yb2 -0.00017 0.00000 -0.00546
Au1 -0.00066 -0.00133 0.00003
Au2 -0.00006 0.00007 -0.00006
Au3 0.05469 0.09125 0.00264
Au4 -0.04129 -0.06720 0.00094
Au5 0.00002 0.00066 -0.00142
Au6 0.00017 -0.00035 -0.00162

Au3 moved by 0.00027 0.00228 0.01482
Rb1 -0.00006 0.00006 0.00129
Rb2 0.00021 0.00067 0.00771
Yb1 0.00037 0.00318 0.01859
Yb2 -0.00012 0.00009 -0.00552
Au1 0.00057 0.00082 0.00764
Au2 -0.00040 -0.00074 0.00234
Au3 -0.00077 -0.01734 -0.02125
Au4 0.00016 0.01327 -0.00718
Au5 -0.00022 0.00028 -0.00292
Au6 0.00026 -0.00026 -0.00070

Au3 moved by -0.00027 -0.00228 -0.01482
Rb1 -0.00006 0.00002 0.00086
Rb2 -0.00009 -0.00070 -0.00963
Yb1 -0.00013 -0.00360 -0.00778
Yb2 -0.00012 0.00008 -0.00544
Au1 0.00031 0.00027 -0.00747
Au2 -0.00049 -0.00032 -0.00312
Au3 0.00029 0.01787 0.02491
Au4 0.00024 -0.01374 0.01009
Au5 -0.00017 0.00033 0.00017
Au6 0.00023 -0.00021 -0.00260

Au4 moved by 0.01500 0.00001 -0.00025
Rb1 -0.00006 0.00004 0.00108
Rb2 0.00507 -0.00010 -0.00105
Yb1 0.02148 -0.00044 0.00469
Yb2 -0.00002 0.00009 -0.00548
Au1 -0.00030 0.00054 0.00013
Au2 0.00175 -0.00054 -0.00014
Au3 0.07847 0.00273 0.00041
Au4 -0.10615 -0.00238 0.00343
Au5 -0.00005 0.00030 -0.00140
Au6 -0.00019 -0.00023 -0.00165

Au4 moved by -0.01500 -0.00001 0.00025
Rb1 -0.00006 0.00004 0.00108
Rb2 -0.00495 -0.00011 -0.00088
Yb1 -0.02124 -0.00045 0.00541
Yb2 -0.00023 0.00009 -0.00547
Au1 0.00118 0.00054 0.00010
Au2 -0.00262 -0.00054 -0.00008
Au3 -0.07896 0.00270 0.00307
Au4 0.10656 -0.00233 -0.00015
Au5 -0.00035 0.00030 -0.00139
Au6 0.00068 -0.00023 -0.00166

Au4 moved by 0.00750 0.01299 0.00011
Rb1 -0.00006 0.00004 0.00112
Rb2 0.00251 0.00432 -0.00097
Yb1 0.01047 0.01860 0.00521
Yb2 -0.00007 0.00016 -0.00546
Au1 0.00006 -0.00008 0.00009
Au2 0.00066 0.00133 -0.00007
Au3 0.04124 0.06713 0.00219
Au4 -0.05472 -0.09134 0.00095
Au5 -0.00012 0.00043 -0.00140
Au6 0.00003 -0.00059 -0.00164

Au4 moved by -0.00750 -0.01299 -0.00011
Rb1 -0.00006 0.00004 0.00102
Rb2 -0.00250 -0.00434 -0.00096
Yb1 -0.01088 -0.01839 0.00492
Yb2 -0.00017 0.00001 -0.00549
Au1 0.00080 0.00118 0.00013
Au2 -0.00153 -0.00243 -0.00018
Au3 -0.03743 -0.06915 0.00108
Au4 0.05158 0.09277 0.00250
Au5 -0.00027 0.00017 -0.00138
Au6 0.00046 0.00013 -0.00166

Au4 moved by 0.00027 0.00228 0.01482
Rb1 -0.00005 0.00002 0.00132
Rb2 0.00021 0.00068 0.00766
Yb1 0.00037 0.00319 0.01860
Yb2 -0.00012 0.00011 -0.00551
Au1 0.00048 0.00034 0.00257
Au2 -0.00031 -0.00028 0.00738
Au3 -0.00028 0.01366 -0.00693
Au4 -0.00033 -0.01778 -0.02152
Au5 -0.00018 0.00029 -0.00042
Au6 0.00022 -0.00024 -0.00317

Au4 moved by -0.00027 -0.00228 -0.01482
Rb1 -0.00006 0.00006 0.00082
Rb2 -0.00009 -0.00071 -0.00957
Yb1 -0.00013 -0.00357 -0.00779
Yb2 -0.00012 0.00005 -0.00545
Au1 0.00039 0.00078 -0.00293
Au2 -0.00057 -0.00082 -0.00766
Au3 -0.00020 -0.01336 0.01034
Au4 0.00074 0.01748 0.02469
Au5 -0.00021 0.00031 -0.00237
Au6 0.00027 -0.00022 -0.00008
```

## The modes' shifts

Each relaxed mode's eigenvector was applied to the two cells' dynamical matrices, which gives its frequency in each to first order and keeps the modes paired. The bulk modulus from the two cells is 0.2380/0.02400 = 9.9 GPa. For the highest mode the slope is (136.42 − 135.29)/0.2380 = 4.72 cm⁻¹ per GPa, and its Grüneisen parameter, the modulus times the slope over the frequency, is 9.9 × 4.72/135.9 = 0.34. An error bar is half the difference between the slopes from squeezing and from stretching, so it holds both the noise and the curvature.

| cm⁻¹ | Symmetry | Squeezed | Stretched | Slope (cm⁻¹ per GPa) | Grüneisen parameter | Kinetic energy and motion |
| --- | --- | --- | --- | --- | --- | --- |
| 21.53 | Ag | 21.65 | 21.41 | 0.99 ± 0.01 | 0.46 | Au 63%, Rb 22%, Yb 16% |
| 21.56 | Ag | 21.69 | 21.44 | 1.03 ± 0.01 | 0.47 | Au 63%, Rb 22%, Yb 16% |
| 28.04 | Ag | 28.01 | 28.15 | -0.58 ± 0.31 | -0.21 | Au 100% |
| 32.68 | Au | 32.77 | 32.60 | 0.70 ± 0.01 | 0.21 | Au 100% |
| 40.10 | Ag | 40.42 | 39.75 | 2.82 ± 0.17 | 0.70 | Au 78%, Rb 16% |
| 41.73 | Au | 41.98 | 41.48 | 2.09 ± 0.05 | 0.50 | Rb 55%, Au 42% |
| 41.75 | Au | 42.00 | 41.50 | 2.13 ± 0.05 | 0.51 | Rb 56%, Au 42% |
| 45.48 | Ag | 45.44 | 45.49 | -0.23 ± 0.10 | -0.05 | Au 100% |
| 49.47 | Ag | 49.99 | 48.95 | 4.35 ± 0.08 | 0.87 | Rb 77% |
| 49.53 | Ag | 50.06 | 49.01 | 4.41 ± 0.08 | 0.88 | Rb 77% |
| 54.81 | Au | 55.14 | 54.48 | 2.79 ± 0.06 | 0.51 | Au 64%, Rb 34% |
| 54.84 | Au | 55.18 | 54.51 | 2.83 ± 0.06 | 0.51 | Au 64%, Rb 34% |
| 66.07 | Au | 66.18 | 65.94 | 1.01 ± 0.09 | 0.15 | Au 83% |
| 80.71 | Au | 81.09 | 80.31 | 3.29 ± 0.17 | 0.40 | Rb 47%, Au 33%, Yb 20% |
| 83.24 | Ag | 84.72 | 81.90 | 11.86 ± 0.33 | 1.41 | Rb 78%, Au 20% |
| 89.20 | Ag | 89.47 | 88.93 | 2.25 ± 0.05 | 0.25 | Yb 75%, Au 24% |
| 89.30 | Ag | 89.59 | 89.02 | 2.39 ± 0.05 | 0.27 | Yb 75%, Au 24% |
| 89.93 | Au | 90.27 | 89.59 | 2.84 ± 0.05 | 0.31 | Yb 58%, Rb 28% |
| 93.81 | Au | 94.09 | 93.53 | 2.34 ± 0.05 | 0.25 | Yb 75%, Au 25% |
| 93.91 | Au | 94.20 | 93.62 | 2.47 ± 0.05 | 0.26 | Yb 75%, Au 25% |
| 106.95 | Ag | 107.19 | 106.71 | 2.02 ± 0.03 | 0.19 | Yb 92% |
| 130.79 | Ag | 131.36 | 130.23 | 4.73 ± 0.11 | 0.36 | Au 100% |
| 130.82 | Ag | 131.37 | 130.27 | 4.62 ± 0.11 | 0.35 | Au 100% |
| 130.87 | Au | 131.47 | 130.28 | 4.98 ± 0.10 | 0.38 | Au 100% |
| 130.89 | Au | 131.47 | 130.31 | 4.86 ± 0.10 | 0.37 | Au 100% |
| 135.82 | Ag | 136.39 | 135.25 | 4.76 ± 0.10 | 0.35 | Au 100% |
| 135.86 | Ag | 136.42 | 135.29 | 4.72 ± 0.10 | 0.34 | Au 100% |

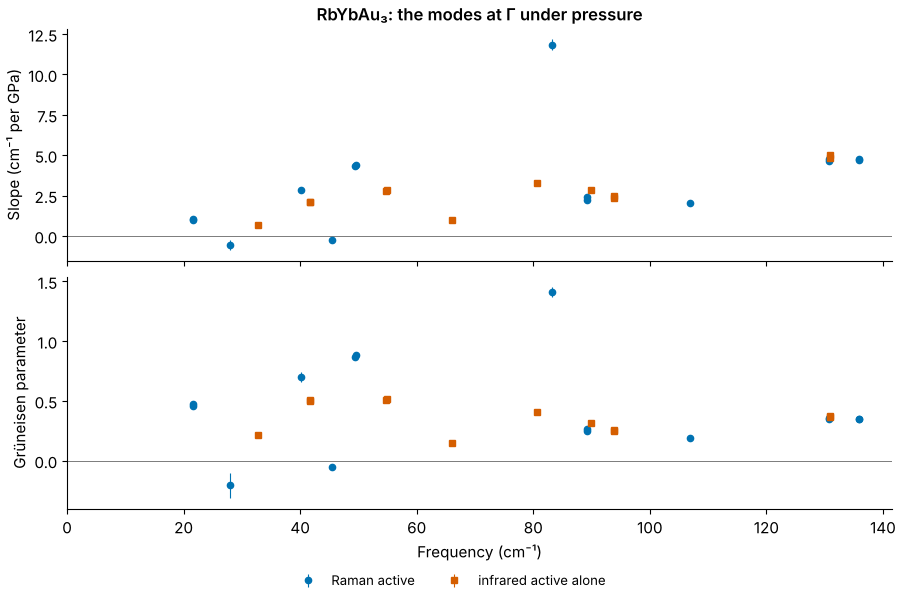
The slope with pressure (top) and the Grüneisen parameter (bottom) of each mode at Γ of polymorph S2 of RbYbAu3. An error bar is half the difference between the slopes from squeezing and from stretching.

The error bars are numerical, and rounded up. They leave out the functional's own error, which is usually the larger, and all effects of temperature.

```
Our DFT code, r²SCAN+rVV10, the stress and forces of a strained cell: 10 atoms (P-1 at rest), 10×10×3 k-points, 500 eV, 66 s (median of 12 runs) on 16 CPU threads (Intel(R) Xeon(R) Processor)
Our DFT code, r²SCAN+rVV10, the forces in the squeezed cell: 10 atoms (P-1 at rest), 9×9×3 k-points, 500 eV, 4.1 min (median of 16 runs) on 16 CPU threads (Intel(R) Xeon(R) Processor @ 2.50GHz)
Our DFT code, r²SCAN+rVV10, the forces in the squeezed cell: 10 atoms (P-1 at rest), 9×9×3 k-points, 500 eV, 122 s (median of 14 runs) on 16 CPU threads (Intel(R) Xeon(R) Processor)
Our DFT code, r²SCAN+rVV10, the forces in the squeezed cell: 10 atoms (P-1 at rest), 9×9×3 k-points, 500 eV, 134 s on 16 CPU threads (Intel(R) Xeon(R) Processor @ 2.60GHz)
Our DFT code, r²SCAN+rVV10, the forces in the stretched cell: 10 atoms (P-1 at rest), 9×9×3 k-points, 500 eV, 110 s (median of 12 runs) on 16 CPU threads (Intel(R) Xeon(R) Processor)
Our DFT code, r²SCAN+rVV10, the forces in the stretched cell: 10 atoms (P-1 at rest), 9×9×3 k-points, 500 eV, 4.0 min (median of 17 runs) on 16 CPU threads (Intel(R) Xeon(R) Processor @ 2.50GHz)
Our DFT code, r²SCAN+rVV10, the forces in the stretched cell: 10 atoms (P-1 at rest), 9×9×3 k-points, 500 eV, 145 s (median of 2 runs) on 16 CPU threads (Intel(R) Xeon(R) Processor @ 2.60GHz)
```
